# Absorption with the atoms in motion: Mg2SbP3O12, polymorph F1

The nominal charges in Mg2SbP3O12 are Mg +2, Sb +5, P +5 and O -2.

## Absorption with the atoms in motion, of Mg2SbP3O12 in polymorph F1

Structure: F1-1 (P-1), 36 atoms; these results are for that ordering alone

Displacing a supercell's atoms lets light drive transitions that the static crystal forbids, by momentum or by symmetry, and it shifts and smears the allowed ones. So the independent-particle spectrum of the main supercell of 144 atoms, from the calculation of the gap against temperature, is compared at rest and as displaced for 300 K. Each is VASP's, in r²SCAN+rVV10 at the held density, on a 3×2×2 mesh of 6 distinct wave vectors, with Gaussians of 0.1 eV. It is used up to 7.20 eV, within which the empty bands cover every transition. The density comes from one wave vector and the mesh need not have the crystal's symmetry, so directions that should be alike can differ a little.

### At rest

The least gap on the mesh is 3.1988 eV. VASP printed these diagonal components:

```
  frequency dependent IMAGINARY DIELECTRIC FUNCTION (independent particle, no local field effects) density-density
     E(ev)      X         Y         Z
    2.000000    0.000000    0.000000    0.000000
    2.100000    0.000000    0.000000    0.000000
    2.200000    0.000000    0.000000    0.000000
    2.300000    0.000000    0.000000    0.000000
    2.400000    0.000000    0.000000    0.000000
    2.500000    0.000000    0.000000    0.000000
    2.600000    0.000000    0.000000    0.000000
    2.700000    0.000000    0.000000    0.000000
    2.800000    0.000000    0.000000    0.000000
    2.900000    0.000000    0.000000    0.000001
    3.000000    0.000001    0.000018    0.000184
    3.100000    0.000062    0.000751    0.007725
    3.200000    0.000451    0.004956    0.046066
    3.300000    0.003263    0.015554    0.073288
    3.400000    0.014334    0.041299    0.130993
    3.500000    0.022012    0.050745    0.127351
    3.600000    0.040865    0.081464    0.172599
    3.700000    0.091892    0.086675    0.190167
    3.800000    0.144214    0.058708    0.112600
    3.900000    0.151644    0.065126    0.069777
    4.000000    0.214909    0.113210    0.105387
    4.100000    0.429301    0.260627    0.171959
    4.200000    0.554510    0.424370    0.225585
    4.300000    0.426070    0.415017    0.297656
    4.400000    0.487602    0.413161    0.411218
    4.500000    0.720494    0.416814    0.691635
    4.600000    0.783044    0.435058    0.837108
    4.700000    0.733606    0.387981    0.624811
    4.800000    0.894980    0.424221    0.548488
    4.900000    0.801408    0.482425    0.779461
    5.000000    0.485805    0.510607    0.832634
    5.100000    0.540386    0.546054    0.835843
    5.200000    0.554314    0.557833    0.914944
    5.300000    0.562667    0.589131    0.908750
    5.400000    0.648189    0.584706    0.749298
    5.500000    0.816993    0.719848    0.847638
    5.600000    0.917745    0.839248    0.837181
    5.700000    0.760879    0.752463    0.711917
    5.800000    0.720541    0.921603    0.950344
    5.900000    0.679074    1.070375    1.009074
    6.000000    0.679212    0.974102    1.055369
    6.100000    0.778146    0.722333    0.880207
    6.200000    0.943736    0.526961    0.596825
    6.300000    0.793885    0.456874    0.547512
    6.400000    0.573675    0.534789    0.527901
    6.500000    0.525517    0.624923    0.431700
    6.600000    0.479831    0.583895    0.355732
    6.700000    0.482107    0.603779    0.319496
    6.800000    0.462141    0.622430    0.291800
    6.900000    0.398026    0.742027    0.280476
    7.000000    0.347231    0.650355    0.262041
    7.100000    0.343197    0.550756    0.266275
```

### At 300 K, pattern 1, forward

The least gap on the mesh is 2.3211 eV. VASP printed these diagonal components:

```
  frequency dependent IMAGINARY DIELECTRIC FUNCTION (independent particle, no local field effects) density-density
     E(ev)      X         Y         Z
    2.000000    0.000000    0.000000    0.000000
    2.100000    0.000025    0.000091    0.000129
    2.200000    0.001318    0.004360    0.005250
    2.300000    0.014217    0.042999    0.040688
    2.400000    0.033521    0.093894    0.074001
    2.500000    0.022125    0.052140    0.041204
    2.600000    0.011885    0.031936    0.029293
    2.700000    0.038321    0.105220    0.057456
    2.800000    0.078336    0.205415    0.072551
    2.900000    0.086069    0.159514    0.070817
    3.000000    0.092893    0.095989    0.104225
    3.100000    0.110006    0.110499    0.141371
    3.200000    0.106016    0.107748    0.116209
    3.300000    0.140267    0.104493    0.107939
    3.400000    0.181107    0.110638    0.128715
    3.500000    0.206144    0.130352    0.187005
    3.600000    0.274404    0.202158    0.239404
    3.700000    0.346987    0.268387    0.272768
    3.800000    0.343107    0.247964    0.298411
    3.900000    0.336820    0.240298    0.331902
    4.000000    0.416801    0.278318    0.360769
    4.100000    0.468383    0.291727    0.428050
    4.200000    0.529187    0.343452    0.481107
    4.300000    0.649277    0.429946    0.501922
    4.400000    0.712338    0.488746    0.640933
    4.500000    0.693671    0.494067    0.721047
    4.600000    0.694424    0.507550    0.644582
    4.700000    0.684543    0.556557    0.601756
    4.800000    0.701713    0.598309    0.711729
    4.900000    0.749875    0.627808    0.895803
    5.000000    0.814293    0.686117    0.922654
    5.100000    0.792310    0.697120    0.868033
    5.200000    0.752542    0.625836    0.837936
    5.300000    0.785972    0.601155    0.837442
    5.400000    0.821502    0.673493    0.855436
    5.500000    0.839840    0.732989    0.819636
    5.600000    0.837017    0.724048    0.895111
    5.700000    0.838498    0.698707    0.952172
    5.800000    0.785262    0.690726    0.859975
    5.900000    0.765221    0.652222    0.803821
    6.000000    0.780131    0.651973    0.716707
    6.100000    0.743159    0.661257    0.642357
    6.200000    0.724888    0.675877    0.562978
    6.300000    0.681273    0.676038    0.548469
    6.400000    0.605566    0.666206    0.556726
    6.500000    0.521093    0.676670    0.474257
    6.600000    0.501706    0.647370    0.404897
    6.700000    0.532806    0.629521    0.379750
    6.800000    0.538073    0.625889    0.367599
    6.900000    0.545930    0.641625    0.354164
    7.000000    0.601533    0.637574    0.366216
    7.100000    0.647564    0.617314    0.394637
```

### At 300 K, pattern 1, reversed

The least gap on the mesh is 2.7761 eV. VASP printed these diagonal components:

```
  frequency dependent IMAGINARY DIELECTRIC FUNCTION (independent particle, no local field effects) density-density
     E(ev)      X         Y         Z
    2.000000    0.000000    0.000000    0.000000
    2.100000    0.000000    0.000000    0.000000
    2.200000    0.000000    0.000000    0.000000
    2.300000    0.000000    0.000000    0.000000
    2.400000    0.000000    0.000000    0.000000
    2.500000    0.000000    0.000001    0.000005
    2.600000    0.000045    0.000064    0.000573
    2.700000    0.000974    0.001491    0.009850
    2.800000    0.005951    0.010406    0.037072
    2.900000    0.013333    0.029869    0.052382
    3.000000    0.013280    0.031793    0.038211
    3.100000    0.024177    0.043844    0.038563
    3.200000    0.047253    0.100261    0.074745
    3.300000    0.051687    0.086109    0.111548
    3.400000    0.053766    0.055414    0.116501
    3.500000    0.095564    0.066775    0.132876
    3.600000    0.189822    0.128736    0.220197
    3.700000    0.232850    0.182197    0.256973
    3.800000    0.238529    0.209227    0.224362
    3.900000    0.256197    0.209584    0.226288
    4.000000    0.338560    0.273744    0.317301
    4.100000    0.443042    0.382487    0.363311
    4.200000    0.507572    0.452587    0.331825
    4.300000    0.463088    0.401713    0.341414
    4.400000    0.421992    0.343065    0.406802
    4.500000    0.456143    0.343725    0.443602
    4.600000    0.503322    0.375055    0.461867
    4.700000    0.547669    0.373108    0.496481
    4.800000    0.561891    0.430931    0.567101
    4.900000    0.594653    0.457361    0.643568
    5.000000    0.745963    0.470818    0.676435
    5.100000    0.743596    0.526962    0.728649
    5.200000    0.693487    0.546832    0.754586
    5.300000    0.658914    0.627131    0.755031
    5.400000    0.690059    0.672862    0.890071
    5.500000    0.761139    0.710257    0.916501
    5.600000    0.772121    0.781169    0.885932
    5.700000    0.670761    0.791160    0.796231
    5.800000    0.619642    0.828184    0.746840
    5.900000    0.688986    0.733609    0.724533
    6.000000    0.718838    0.686515    0.727298
    6.100000    0.672780    0.686527    0.719189
    6.200000    0.646392    0.678593    0.701302
    6.300000    0.687735    0.661727    0.647274
    6.400000    0.692226    0.639893    0.603957
    6.500000    0.653440    0.618762    0.543911
    6.600000    0.572063    0.577330    0.480661
    6.700000    0.533785    0.578522    0.463169
    6.800000    0.517268    0.575809    0.465490
    6.900000    0.514964    0.569983    0.428945
    7.000000    0.533300    0.606538    0.372588
    7.100000    0.563146    0.669163    0.365580
```

### At 300 K, pattern 2, forward

The least gap on the mesh is 2.3553 eV. VASP printed these diagonal components:

```
  frequency dependent IMAGINARY DIELECTRIC FUNCTION (independent particle, no local field effects) density-density
     E(ev)      X         Y         Z
    2.000000    0.000000    0.000000    0.000000
    2.100000    0.000009    0.000001    0.000048
    2.200000    0.000850    0.000169    0.004509
    2.300000    0.013290    0.002957    0.066360
    2.400000    0.033010    0.009132    0.157496
    2.500000    0.015138    0.017794    0.085561
    2.600000    0.009531    0.030030    0.060571
    2.700000    0.021511    0.020698    0.046615
    2.800000    0.044327    0.041089    0.090189
    2.900000    0.083425    0.085790    0.137309
    3.000000    0.119816    0.075995    0.131061
    3.100000    0.141608    0.086903    0.105112
    3.200000    0.176790    0.127000    0.113081
    3.300000    0.173718    0.172821    0.162974
    3.400000    0.242751    0.199862    0.201680
    3.500000    0.330678    0.177995    0.243849
    3.600000    0.361112    0.200602    0.254393
    3.700000    0.434032    0.255072    0.262435
    3.800000    0.466002    0.305170    0.327084
    3.900000    0.469457    0.344381    0.361271
    4.000000    0.523680    0.340857    0.385349
    4.100000    0.551651    0.364421    0.454769
    4.200000    0.589043    0.376313    0.533633
    4.300000    0.633366    0.354802    0.623454
    4.400000    0.635559    0.377433    0.721219
    4.500000    0.772950    0.474491    0.877990
    4.600000    0.810716    0.518639    0.973849
    4.700000    0.839545    0.513175    0.974092
    4.800000    0.850211    0.600401    0.992901
    4.900000    0.822954    0.739325    0.965547
    5.000000    0.786280    0.741273    0.886109
    5.100000    0.836934    0.724538    0.781783
    5.200000    0.969987    0.789827    0.802515
    5.300000    0.895818    0.795535    0.802853
    5.400000    0.763873    0.798209    0.826484
    5.500000    0.782981    0.753422    0.846417
    5.600000    0.787825    0.729975    0.820614
    5.700000    0.714109    0.681680    0.750674
    5.800000    0.706216    0.676251    0.682429
    5.900000    0.746633    0.714714    0.653728
    6.000000    0.785455    0.734239    0.606732
    6.100000    0.713582    0.728982    0.564449
    6.200000    0.630094    0.729229    0.494885
    6.300000    0.589783    0.720525    0.452396
    6.400000    0.536901    0.661647    0.434913
    6.500000    0.525293    0.654995    0.404527
    6.600000    0.488121    0.685599    0.373723
    6.700000    0.480832    0.673676    0.326274
    6.800000    0.532226    0.658097    0.321749
    6.900000    0.600093    0.616610    0.319282
    7.000000    0.645501    0.567099    0.309625
    7.100000    0.719341    0.587203    0.315643
```

### At 300 K, pattern 2, reversed

The least gap on the mesh is 2.7661 eV. VASP printed these diagonal components:

```
  frequency dependent IMAGINARY DIELECTRIC FUNCTION (independent particle, no local field effects) density-density
     E(ev)      X         Y         Z
    2.000000    0.000000    0.000000    0.000000
    2.100000    0.000000    0.000000    0.000000
    2.200000    0.000000    0.000000    0.000000
    2.300000    0.000000    0.000000    0.000000
    2.400000    0.000000    0.000000    0.000000
    2.500000    0.000000    0.000003    0.000005
    2.600000    0.000061    0.000405    0.000479
    2.700000    0.001718    0.008334    0.007812
    2.800000    0.008750    0.031388    0.024678
    2.900000    0.009715    0.023049    0.021367
    3.000000    0.008093    0.008290    0.023599
    3.100000    0.012759    0.015438    0.059991
    3.200000    0.012384    0.018497    0.067286
    3.300000    0.020888    0.027814    0.098084
    3.400000    0.047207    0.055900    0.165437
    3.500000    0.080596    0.097512    0.146781
    3.600000    0.111084    0.096129    0.117142
    3.700000    0.198544    0.150266    0.178711
    3.800000    0.280318    0.229814    0.205050
    3.900000    0.290927    0.217623    0.216798
    4.000000    0.318192    0.201336    0.261916
    4.100000    0.346869    0.220622    0.304840
    4.200000    0.355486    0.283546    0.355668
    4.300000    0.390643    0.359173    0.395296
    4.400000    0.377538    0.316628    0.448950
    4.500000    0.375345    0.282946    0.493088
    4.600000    0.453203    0.346969    0.522316
    4.700000    0.529187    0.457909    0.537061
    4.800000    0.540487    0.490437    0.556290
    4.900000    0.581785    0.466457    0.643967
    5.000000    0.672680    0.509438    0.715686
    5.100000    0.743536    0.573970    0.718149
    5.200000    0.829349    0.630983    0.794771
    5.300000    0.784135    0.603086    0.806708
    5.400000    0.789102    0.641346    0.766072
    5.500000    0.752714    0.724187    0.760175
    5.600000    0.712699    0.800795    0.748877
    5.700000    0.693851    0.746814    0.758744
    5.800000    0.676163    0.800665    0.825942
    5.900000    0.658689    0.834352    0.792034
    6.000000    0.710769    0.719501    0.787826
    6.100000    0.711391    0.683211    0.833858
    6.200000    0.687683    0.658482    0.766720
    6.300000    0.685148    0.628610    0.713583
    6.400000    0.656218    0.643069    0.634670
    6.500000    0.641566    0.632210    0.553302
    6.600000    0.606293    0.622864    0.522787
    6.700000    0.592380    0.560299    0.510720
    6.800000    0.594713    0.525008    0.489791
    6.900000    0.588747    0.578735    0.457307
    7.000000    0.581908    0.608017    0.417225
    7.100000    0.595668    0.631077    0.411913
```

### The onset and the weight

VASP's data file has the same curves more finely. Averaged over the three directions, over steps of 0.02 eV, and over each pair of arrangements, they are:

```
E (eV), at rest, pattern 1, pattern 2
2.12 0.0000 0.0001 0.0000
2.14 0.0000 0.0002 0.0001
2.16 0.0000 0.0005 0.0002
2.18 0.0000 0.0010 0.0004
2.20 0.0000 0.0019 0.0009
2.22 0.0000 0.0032 0.0019
2.24 0.0000 0.0053 0.0035
2.26 0.0000 0.0082 0.0059
2.28 0.0000 0.0119 0.0093
2.30 0.0000 0.0163 0.0138
2.32 0.0000 0.0212 0.0190
2.34 0.0000 0.0258 0.0243
2.36 0.0000 0.0298 0.0289
2.38 0.0000 0.0325 0.0320
2.40 0.0000 0.0335 0.0331
2.42 0.0000 0.0327 0.0322
2.44 0.0000 0.0304 0.0296
2.46 0.0000 0.0270 0.0261
2.48 0.0000 0.0231 0.0226
2.50 0.0000 0.0193 0.0198
2.52 0.0000 0.0159 0.0181
2.54 0.0000 0.0132 0.0173
2.56 0.0000 0.0117 0.0171
2.58 0.0000 0.0113 0.0170
2.60 0.0000 0.0124 0.0168
2.62 0.0000 0.0148 0.0164
2.64 0.0000 0.0185 0.0159
2.66 0.0000 0.0234 0.0157
2.68 0.0000 0.0292 0.0163
2.70 0.0000 0.0356 0.0178
2.72 0.0000 0.0425 0.0206
2.74 0.0000 0.0495 0.0245
2.76 0.0000 0.0565 0.0293
2.78 0.0000 0.0629 0.0346
2.80 0.0000 0.0682 0.0401
2.82 0.0000 0.0718 0.0453
2.84 0.0000 0.0735 0.0501
2.86 0.0000 0.0732 0.0542
2.88 0.0000 0.0714 0.0576
2.90 0.0000 0.0687 0.0600
2.92 0.0000 0.0659 0.0616
2.94 0.0000 0.0636 0.0624
2.96 0.0000 0.0623 0.0623
2.98 0.0000 0.0620 0.0618
3.00 0.0001 0.0628 0.0612
3.02 0.0002 0.0645 0.0610
3.04 0.0004 0.0671 0.0617
3.06 0.0008 0.0703 0.0636
3.08 0.0016 0.0741 0.0666
3.10 0.0029 0.0781 0.0703
3.12 0.0048 0.0820 0.0743
3.14 0.0074 0.0854 0.0780
3.16 0.0104 0.0882 0.0811
3.18 0.0138 0.0904 0.0836
3.20 0.0172 0.0920 0.0859
3.22 0.0200 0.0934 0.0884
3.24 0.0225 0.0948 0.0918
3.26 0.0247 0.0964 0.0963
3.28 0.0272 0.0983 0.1023
3.30 0.0308 0.1003 0.1094
3.32 0.0358 0.1024 0.1176
3.34 0.0423 0.1041 0.1262
3.36 0.0495 0.1055 0.1351
3.38 0.0565 0.1066 0.1438
3.40 0.0621 0.1077 0.1521
3.42 0.0655 0.1096 0.1597
3.44 0.0668 0.1128 0.1664
3.46 0.0667 0.1182 0.1720
3.48 0.0663 0.1261 0.1764
3.50 0.0668 0.1366 0.1795
3.52 0.0693 0.1494 0.1814
3.54 0.0741 0.1639 0.1826
3.56 0.0810 0.1791 0.1838
3.58 0.0894 0.1944 0.1861
3.60 0.0983 0.2090 0.1902
3.62 0.1067 0.2226 0.1969
3.64 0.1139 0.2348 0.2063
3.66 0.1191 0.2453 0.2182
3.68 0.1221 0.2537 0.2319
3.70 0.1228 0.2599 0.2465
3.72 0.1215 0.2636 0.2610
3.74 0.1186 0.2650 0.2745
3.76 0.1145 0.2645 0.2861
3.78 0.1099 0.2626 0.2953
3.80 0.1052 0.2603 0.3021
3.82 0.1009 0.2582 0.3067
3.84 0.0973 0.2572 0.3097
3.86 0.0950 0.2580 0.3120
3.88 0.0944 0.2612 0.3142
3.90 0.0956 0.2670 0.3168
3.92 0.0994 0.2757 0.3201
3.94 0.1058 0.2871 0.3239
3.96 0.1152 0.3006 0.3284
3.98 0.1281 0.3155 0.3332
4.00 0.1448 0.3309 0.3386
4.02 0.1656 0.3460 0.3445
4.04 0.1907 0.3602 0.3510
4.06 0.2201 0.3732 0.3582
4.08 0.2528 0.3851 0.3659
4.10 0.2872 0.3961 0.3739
4.12 0.3210 0.4065 0.3819
4.14 0.3513 0.4162 0.3899
4.16 0.3757 0.4254 0.3980
4.18 0.3924 0.4337 0.4065
4.20 0.4010 0.4409 0.4157
4.22 0.4024 0.4468 0.4254
4.24 0.3983 0.4517 0.4353
4.26 0.3913 0.4559 0.4448
4.28 0.3844 0.4599 0.4530
4.30 0.3799 0.4646 0.4593
4.32 0.3798 0.4704 0.4637
4.34 0.3854 0.4775 0.4668
4.36 0.3970 0.4856 0.4696
4.38 0.4146 0.4941 0.4735
4.40 0.4376 0.5022 0.4797
4.42 0.4657 0.5094 0.4888
4.44 0.4981 0.5152 0.5008
4.46 0.5341 0.5196 0.5151
4.48 0.5720 0.5229 0.5306
4.50 0.6094 0.5253 0.5461
4.52 0.6432 0.5273 0.5607
4.54 0.6698 0.5289 0.5739
4.56 0.6864 0.5301 0.5854
4.58 0.6912 0.5308 0.5954
4.60 0.6844 0.5311 0.6042
4.62 0.6681 0.5314 0.6123
4.64 0.6455 0.5322 0.6199
4.66 0.6211 0.5342 0.6273
4.68 0.5990 0.5378 0.6346
4.70 0.5826 0.5435 0.6418
4.72 0.5742 0.5511 0.6488
4.74 0.5747 0.5604 0.6554
4.76 0.5840 0.5711 0.6614
4.78 0.6008 0.5828 0.6668
4.80 0.6227 0.5953 0.6718
4.82 0.6462 0.6083 0.6768
4.84 0.6674 0.6215 0.6823
4.86 0.6828 0.6348 0.6888
4.88 0.6897 0.6482 0.6959
4.90 0.6872 0.6615 0.7033
4.92 0.6762 0.6748 0.7101
4.94 0.6593 0.6877 0.7154
4.96 0.6401 0.6998 0.7186
4.98 0.6226 0.7105 0.7195
5.00 0.6101 0.7192 0.7185
5.02 0.6048 0.7254 0.7166
5.04 0.6070 0.7288 0.7152
5.06 0.6154 0.7298 0.7161
5.08 0.6276 0.7287 0.7208
5.10 0.6407 0.7260 0.7301
5.12 0.6523 0.7222 0.7438
5.14 0.6612 0.7175 0.7604
5.16 0.6673 0.7122 0.7775
5.18 0.6718 0.7068 0.7923
5.20 0.6757 0.7019 0.8025
5.22 0.6800 0.6986 0.8068
5.24 0.6843 0.6975 0.8051
5.26 0.6877 0.6991 0.7989
5.28 0.6888 0.7037 0.7903
5.30 0.6866 0.7111 0.7814
5.32 0.6810 0.7208 0.7739
5.34 0.6729 0.7322 0.7685
5.36 0.6649 0.7444 0.7655
5.38 0.6599 0.7563 0.7642
5.40 0.6613 0.7671 0.7642
5.42 0.6715 0.7761 0.7649
5.44 0.6916 0.7831 0.7659
5.46 0.7208 0.7884 0.7670
5.48 0.7564 0.7927 0.7684
5.50 0.7947 0.7968 0.7700
5.52 0.8307 0.8012 0.7716
5.54 0.8592 0.8060 0.7726
5.56 0.8757 0.8106 0.7726
5.58 0.8774 0.8142 0.7708
5.60 0.8639 0.8157 0.7666
5.62 0.8384 0.8148 0.7600
5.64 0.8066 0.8113 0.7514
5.66 0.7757 0.8057 0.7416
5.68 0.7527 0.7988 0.7322
5.70 0.7427 0.7913 0.7245
5.72 0.7478 0.7837 0.7196
5.74 0.7669 0.7763 0.7180
5.76 0.7963 0.7690 0.7195
5.78 0.8305 0.7620 0.7232
5.80 0.8638 0.7551 0.7279
5.82 0.8911 0.7485 0.7323
5.84 0.9096 0.7423 0.7353
5.86 0.9190 0.7367 0.7364
5.88 0.9213 0.7320 0.7356
5.90 0.9195 0.7281 0.7333
5.92 0.9165 0.7250 0.7304
5.94 0.9140 0.7223 0.7277
5.96 0.9119 0.7197 0.7257
5.98 0.9088 0.7168 0.7246
6.00 0.9026 0.7135 0.7241
6.02 0.8913 0.7096 0.7235
6.04 0.8739 0.7049 0.7218
6.06 0.8507 0.6995 0.7186
6.08 0.8231 0.6936 0.7132
6.10 0.7936 0.6876 0.7058
6.12 0.7652 0.6817 0.6969
6.14 0.7401 0.6763 0.6873
6.16 0.7196 0.6718 0.6778
6.18 0.7033 0.6681 0.6690
6.20 0.6892 0.6650 0.6613
6.22 0.6749 0.6623 0.6546
6.24 0.6586 0.6595 0.6487
6.26 0.6398 0.6566 0.6432
6.28 0.6195 0.6536 0.6376
6.30 0.5996 0.6504 0.6316
6.32 0.5821 0.6470 0.6250
6.34 0.5682 0.6432 0.6176
6.36 0.5579 0.6389 0.6098
6.38 0.5506 0.6337 0.6020
6.40 0.5456 0.6274 0.5946
6.42 0.5419 0.6199 0.5880
6.44 0.5391 0.6114 0.5822
6.46 0.5364 0.6019 0.5772
6.48 0.5328 0.5919 0.5728
6.50 0.5272 0.5813 0.5687
6.52 0.5187 0.5705 0.5648
6.54 0.5074 0.5597 0.5611
6.56 0.4947 0.5490 0.5575
6.58 0.4827 0.5392 0.5538
6.60 0.4734 0.5308 0.5499
6.62 0.4681 0.5245 0.5454
6.64 0.4665 0.5205 0.5404
6.66 0.4673 0.5188 0.5349
6.68 0.4684 0.5188 0.5292
6.70 0.4683 0.5196 0.5241
6.72 0.4665 0.5203 0.5200
6.74 0.4633 0.5204 0.5175
6.76 0.4601 0.5194 0.5168
6.78 0.4583 0.5175 0.5179
6.80 0.4589 0.5150 0.5203
6.82 0.4620 0.5124 0.5233
6.84 0.4667 0.5103 0.5260
6.86 0.4714 0.5090 0.5277
6.88 0.4742 0.5087 0.5279
6.90 0.4732 0.5093 0.5267
6.92 0.4679 0.5107 0.5246
6.94 0.4584 0.5125 0.5222
6.96 0.4460 0.5146 0.5206
6.98 0.4327 0.5169 0.5203
7.00 0.4200 0.5197 0.5217
7.02 0.4093 0.5230 0.5245
7.04 0.4010 0.5272 0.5285
7.06 0.3950 0.5320 0.5332
7.08 0.3906 0.5374 0.5383
7.10 0.3867 0.5429 0.5435
7.12 0.3825 0.5481 0.5485
7.14 0.3773 0.5525 0.5533
7.16 0.3711 0.5559 0.5575
```

Each is summed from zero, a row standing for 0.01 eV on either side, and the table gives the photon energy by which the area reaches each value. Areas are used since the mesh leaves spikes in the curve itself.

| Area under ε₂ from zero (eV) | Reached at rest by (eV) | At 300 K, pattern 1 (eV) | At 300 K, pattern 2 (eV) | Shift (meV) |
| --- | --- | --- | --- | --- |
| 0.01 | 3.431 | 2.704 | 2.736 | −711 ± 16 |
| 0.03 | 3.667 | 3.021 | 3.104 | −604 ± 42 |
| 0.1 | 4.139 | 3.631 | 3.624 | −512 ± 3 |
| 0.3 | 4.570 | 4.250 | 4.239 | −326 ± 6 |
| 1 | 5.606 | 5.392 | 5.326 | −247 ± 33 |

The area in each window, in eV, shows how the motion changes the absorption there.

| Window (eV) | At rest | At 300 K |
| --- | --- | --- |
| 2.0 to 2.5 | 0.0000 | 0.0061 ± 0.0002 |
| 2.5 to 3.0 | 0.0000 | 0.0199 ± 0.0025 |
| 3.0 to 3.5 | 0.0146 | 0.0505 ± 0.0032 |
| 3.5 to 4.0 | 0.0521 | 0.1271 ± 0.0042 |
| 4.0 to 4.5 | 0.1875 | 0.2202 ± 0.0035 |
| 4.5 to 5.0 | 0.3206 | 0.3106 ± 0.0155 |
| 5.0 to 5.5 | 0.3347 | 0.3743 ± 0.0078 |
| 5.5 to 6.0 | 0.4258 | 0.3774 ± 0.0074 |
| 6.0 to 6.5 | 0.3342 | 0.3261 ± 0.0020 |
| 6.5 to 7.0 | 0.2350 | 0.2642 ± 0.0022 |

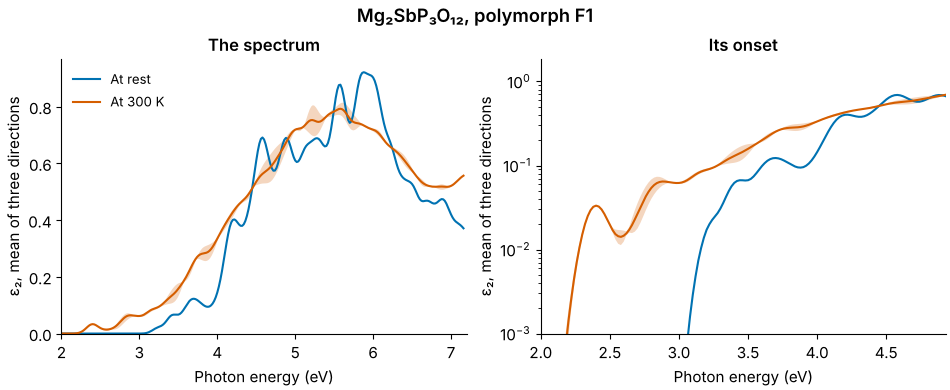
The imaginary part of the permittivity in a supercell of 144 atoms, at rest and displaced as at 300 K, on a linear and a logarithmic scale. The shading spans the two pairs of arrangements. Both curves have the same Gaussian smearing of 0.1 eV.

### Limits

The mesh's least gap at rest is 3.20 eV, against 3.07 eV at the wave vectors where the gap's shift is followed. A mesh this coarse can leave false peaks in either curve, and no finer one was tried.

The smallest areas can follow the smearing's tail and each arrangement's outermost levels, whose least gaps on the mesh are 2.32, 2.78, 2.36 and 2.77 eV. Those depend on the supercell's size, so these shifts aren't the gap's.

Electrons and holes don't interact, the gap is that of r²SCAN+rVV10, and spin–orbit coupling, thermal expansion and polar waves longer than the supercell are left out.

The bars are half the difference between two pairs of arrangements, and at least one in the last digit. They cover sampling alone, and two pairs can agree by chance.

The displacements are those of PET-MAD's harmonic phonons, and DFT's restoring work on them is 1.04 times the harmonic one.

### Wall time and hardware

VASP, r²SCAN+rVV10, self-consistent density and optical spectrum of a supercell of 144 atoms: 73 min of wall time in one run, on 60 virtual x86-64 CPUs of shared hosts, with one rank on each or on every other one
VASP, r²SCAN+rVV10, self-consistent density and optical spectrum of a supercell of 144 atoms: a median of 78.5 min of wall time each (72 to 136 over 4 runs, to the nearest minute), on 16 virtual x86-64 CPUs of shared hosts
